# Photoelasticity: LiScAlPbBr9, polymorph F1

The nominal charges in LiScAlPbBr9 are Li +1, Sc +3, Al +3, Pb +2 and Br -1.

The state of this polymorph that was run is F1-1.

The modes are from r²SCAN+rVV10, and the response to a field from r²SCAN, in our DFT code.

A strain changes the refractive indices. The photoelastic tensor p is the slope of the inverse of ε∞ against the strain.

The relaxed cell was strained in each of the six ways, in both senses, with the atoms held at their fractional places. The stress in GPa, positive in tension, and the forces in eV/Å are from r²SCAN+rVV10 on a mesh of 4×4×2 k-points. ε∞ is from r²SCAN on a mesh of 3×3×2. Shears are engineering strains, and tensors are listed as xx, yy, zz, yz, xz and xy. Our DFT code returned:

```
strain xx +1%
stress 0.6203 0.2592 0.2607 0.0132 -0.0210 -0.0218
ε∞ 3.668212 3.425239 3.476552 -0.157284 0.004989 0.015709
Li1 -0.01034 -0.01118 0.00208
Li2 -0.00006 -0.00036 0.00111
Al1 0.03019 0.07233 -0.00130
Al2 -0.02919 -0.05651 -0.02795
Sc1 -0.00675 0.01261 -0.02109
Sc2 0.00667 -0.01392 0.02245
Br1 0.07432 0.00558 0.06247
Br2 -0.02839 0.02078 0.03995
Br3 0.02631 -0.02143 -0.04274
Br4 -0.05183 0.05114 0.00726
Br5 -0.03881 -0.03179 -0.01199
Br6 0.07216 -0.01656 -0.05868
Br7 -0.02172 0.02413 0.00628
Br8 0.05497 -0.03634 -0.04105
Br9 -0.14708 -0.08257 -0.01421
Br10 0.01402 -0.05958 -0.01801
Br11 -0.01185 0.05897 0.01743
Br12 0.13424 0.07546 0.01020
Br13 -0.05579 0.03530 0.04047
Br14 0.01462 -0.02176 -0.00026
Br15 -0.05762 0.02155 0.07146
Br16 0.03852 0.03349 0.01043
Br17 0.05412 -0.05142 -0.00855
Br18 -0.06135 -0.00309 -0.05159
Pb1 -0.01412 0.00249 -0.05537
Pb2 0.01477 -0.00733 0.06120

strain xx -1%
stress -0.6601 -0.2772 -0.2763 -0.0150 0.0261 0.0284
ε∞ 3.693642 3.461237 3.506258 -0.158914 0.001189 0.005401
Li1 0.01197 0.01270 -0.00233
Li2 0.00029 0.00057 -0.00082
Al1 -0.03467 -0.08031 0.00250
Al2 0.03483 0.06356 0.02938
Sc1 0.00879 -0.01252 0.02021
Sc2 -0.00782 0.01480 -0.02273
Br1 -0.07539 -0.00622 -0.06461
Br2 0.03328 -0.02237 -0.04074
Br3 -0.03082 0.02326 0.04435
Br4 0.05740 -0.05492 -0.01016
Br5 0.03695 0.03163 0.01237
Br6 -0.07338 0.01881 0.06040
Br7 0.02194 -0.02365 -0.00706
Br8 -0.06087 0.03875 0.04355
Br9 0.15405 0.08942 0.01438
Br10 -0.01643 0.06213 0.01933
Br11 0.01390 -0.06254 -0.01859
Br12 -0.14252 -0.08321 -0.01048
Br13 0.06153 -0.03852 -0.04292
Br14 -0.01366 0.02127 0.00130
Br15 0.05624 -0.02331 -0.07443
Br16 -0.03795 -0.03273 -0.01009
Br17 -0.05915 0.05507 0.01005
Br18 0.06202 0.00321 0.05351
Pb1 0.01733 -0.00339 0.05735
Pb2 -0.01786 0.00850 -0.06373

strain yy +1%
stress 0.2584 0.6830 0.1638 -0.0414 -0.0293 0.0331
ε∞ 3.658527 3.427392 3.472617 -0.157978 0.005906 0.004928
Li1 0.00090 0.00975 -0.00934
Li2 -0.00082 -0.00243 0.00096
Al1 0.08644 -0.07142 -0.00177
Al2 -0.08774 0.09254 0.00533
Sc1 0.02121 0.03135 0.00115
Sc2 -0.02586 -0.03920 -0.00357
Br1 0.03046 0.01782 0.00274
Br2 -0.00811 0.01053 0.02859
Br3 0.00693 -0.01163 -0.02621
Br4 -0.00944 0.09091 -0.00869
Br5 -0.02728 -0.08355 -0.00191
Br6 0.01698 -0.03412 -0.01045
Br7 -0.05360 0.16924 -0.00439
Br8 0.02731 -0.05433 -0.01837
Br9 -0.07404 -0.06462 -0.00189
Br10 -0.02115 -0.13326 0.00633
Br11 0.02358 0.13364 -0.00500
Br12 0.06001 0.07845 -0.00365
Br13 -0.02688 0.05663 0.01731
Br14 0.04841 -0.19701 0.01300
Br15 -0.00241 0.02104 0.01188
Br16 0.02893 0.08902 0.00126
Br17 0.01300 -0.08617 0.00519
Br18 -0.02611 -0.01182 -0.00617
Pb1 0.01136 -0.01455 -0.01488
Pb2 -0.01208 0.00318 0.02256

strain yy -1%
stress -0.2780 -0.7370 -0.1709 0.0495 0.0339 -0.0398
ε∞ 3.703426 3.459365 3.510113 -0.158177 0.000184 0.016378
Li1 0.00027 -0.01082 0.00915
Li2 0.00124 0.00285 -0.00076
Al1 -0.09485 0.08416 0.00268
Al2 0.09576 -0.10717 -0.00531
Sc1 -0.02221 -0.03366 -0.00169
Sc2 0.02808 0.04302 0.00289
Br1 -0.03219 -0.02074 -0.00161
Br2 0.00893 -0.00935 -0.02849
Br3 -0.00751 0.01096 0.02694
Br4 0.00904 -0.09562 0.00969
Br5 0.02813 0.08880 -0.00028
Br6 -0.01720 0.03833 0.00986
Br7 0.05936 -0.18519 0.00516
Br8 -0.02834 0.05600 0.01774
Br9 0.07783 0.06630 0.00157
Br10 0.02517 0.14135 -0.00915
Br11 -0.02808 -0.14291 0.00770
Br12 -0.06265 -0.08196 0.00419
Br13 0.02766 -0.05935 -0.01641
Br14 -0.05398 0.21422 -0.01385
Br15 0.00018 -0.02150 -0.01170
Br16 -0.03135 -0.09401 0.00171
Br17 -0.01226 0.09033 -0.00730
Br18 0.02769 0.01411 0.00570
Pb1 -0.01093 0.01452 0.01468
Pb2 0.01219 -0.00271 -0.02313

strain zz +1%
stress 0.2600 0.1630 0.6848 -0.0017 0.0428 -0.0241
ε∞ 3.663065 3.424997 3.473809 -0.159202 -0.003322 0.010635
Li1 0.00242 0.00441 -0.02084
Li2 0.00082 0.00065 0.00246
Al1 -0.11930 0.02049 0.01047
Al2 0.12189 -0.04495 0.01578
Sc1 -0.01006 -0.01453 -0.01778
Sc2 0.01571 0.01711 0.03346
Br1 0.07879 -0.01367 0.13014
Br2 0.01072 0.03008 0.11879
Br3 -0.01229 -0.03137 -0.13065
Br4 -0.01102 0.02740 0.02216
Br5 -0.02863 -0.02458 -0.08257
Br6 0.08092 -0.01606 -0.13374
Br7 -0.01911 0.00952 0.00231
Br8 0.00280 -0.02289 -0.06961
Br9 -0.02503 0.00879 -0.01629
Br10 0.00027 -0.02909 0.00504
Br11 -0.00014 0.02845 -0.00250
Br12 0.01663 -0.00234 0.00400
Br13 -0.00550 0.02248 0.06212
Br14 0.00959 -0.00452 0.01529
Br15 -0.07527 0.02654 0.13680
Br16 0.02489 0.02387 0.07329
Br17 0.01162 -0.02853 -0.02611
Br18 -0.07671 0.01821 -0.14868
Pb1 -0.01474 0.00163 -0.03470
Pb2 0.02073 -0.00709 0.05136

strain zz -1%
stress -0.2771 -0.1718 -0.7454 0.0001 -0.0550 0.0250
ε∞ 3.698503 3.461393 3.509203 -0.156958 0.009596 0.010507
Li1 -0.00270 -0.00393 0.02228
Li2 -0.00067 -0.00052 -0.00223
Al1 0.13226 -0.02504 -0.00964
Al2 -0.13442 0.04988 -0.01977
Sc1 0.01075 0.01665 0.01972
Sc2 -0.01643 -0.01848 -0.03793
Br1 -0.08450 0.01582 -0.13885
Br2 -0.01494 -0.03164 -0.12962
Br3 0.01697 0.03333 0.14343
Br4 0.01078 -0.02844 -0.02547
Br5 0.03050 0.02429 0.09262
Br6 -0.08721 0.01903 0.14182
Br7 0.01998 -0.00847 -0.00372
Br8 0.00014 0.02336 0.07571
Br9 0.02593 -0.01006 0.01741
Br10 -0.00083 0.02915 -0.00568
Br11 0.00055 -0.02957 0.00293
Br12 -0.01730 0.00220 -0.00431
Br13 0.00282 -0.02373 -0.06750
Br14 -0.00908 0.00357 -0.01610
Br15 0.07978 -0.02882 -0.14326
Br16 -0.02764 -0.02278 -0.08199
Br17 -0.01063 0.02948 0.02809
Br18 0.08255 -0.02139 0.15983
Pb1 0.01600 -0.00129 0.03874
Pb2 -0.02266 0.00740 -0.05651

strain yz +2%
stress 0.0224 -0.0965 -0.0107 0.2983 -0.0405 -0.0666
ε∞ 3.678192 3.437548 3.487690 -0.158583 0.001850 0.013542
Li1 -0.00779 -0.01344 -0.00222
Li2 0.00191 0.00267 0.00113
Al1 0.00623 -0.03409 0.07131
Al2 0.00998 0.03247 -0.12107
Sc1 -0.02020 0.00424 -0.04396
Sc2 0.02078 -0.00340 0.04381
Br1 -0.03542 0.00211 -0.04738
Br2 -0.01275 0.05539 0.05094
Br3 0.00864 -0.04892 -0.04672
Br4 -0.01436 -0.01042 0.05685
Br5 0.00034 -0.00338 -0.04679
Br6 0.02563 -0.01999 -0.03993
Br7 -0.01198 0.01025 0.02487
Br8 0.00523 -0.02728 -0.04203
Br9 0.01288 0.00940 0.00303
Br10 0.03047 0.03119 -0.05009
Br11 -0.02882 -0.02853 0.04968
Br12 0.00158 -0.02251 0.01075
Br13 -0.01229 0.02315 0.03795
Br14 0.00190 0.00636 -0.01155
Br15 -0.03980 0.02751 0.06252
Br16 -0.00371 -0.00031 0.04569
Br17 0.01623 0.00578 -0.05801
Br18 0.04082 -0.00452 0.06262
Pb1 -0.00974 -0.00018 0.00087
Pb2 0.01423 0.00644 -0.01229

strain yz -2%
stress -0.0340 0.0850 -0.0069 -0.2930 0.0403 0.0633
ε∞ 3.683952 3.448880 3.495724 -0.157519 0.004488 0.007438
Li1 0.00767 0.01357 0.00309
Li2 -0.00160 -0.00232 -0.00092
Al1 -0.00549 0.03339 -0.07027
Al2 -0.01211 -0.03234 0.12007
Sc1 0.02086 -0.00230 0.04167
Sc2 -0.02084 0.00208 -0.04208
Br1 0.03320 -0.00368 0.04868
Br2 0.01279 -0.05496 -0.05415
Br3 -0.00837 0.04870 0.05031
Br4 0.01301 0.00631 -0.05877
Br5 -0.00019 0.00393 0.04779
Br6 -0.02673 0.02229 0.03970
Br7 0.01442 -0.00811 -0.02424
Br8 -0.00480 0.02584 0.04319
Br9 -0.01179 -0.01110 -0.00257
Br10 -0.03012 -0.02829 0.04797
Br11 0.02852 0.02496 -0.04763
Br12 -0.00154 0.02239 -0.01006
Br13 0.01187 -0.02306 -0.03879
Br14 -0.00343 -0.00849 0.00999
Br15 0.03980 -0.02779 -0.06309
Br16 0.00220 0.00039 -0.04607
Br17 -0.01435 -0.00204 0.05874
Br18 -0.03825 0.00527 -0.06266
Pb1 0.00565 -0.00248 -0.00156
Pb2 -0.01039 -0.00216 0.01166

strain xz +2%
stress -0.0636 -0.0688 0.0779 -0.0416 0.4990 0.0299
ε∞ 3.686615 3.448078 3.481142 -0.158365 0.009831 0.009135
Li1 0.00576 -0.01026 0.01674
Li2 0.00191 0.00330 0.00127
Al1 0.02768 0.00779 -0.26509
Al2 -0.08015 0.01334 0.25751
Sc1 -0.04616 -0.03122 -0.02081
Sc2 0.04903 0.03781 0.03657
Br1 0.12119 -0.03221 0.15381
Br2 0.08437 -0.00621 0.05830
Br3 -0.08378 0.00364 -0.06785
Br4 0.02680 -0.01987 -0.01630
Br5 -0.02414 0.00073 -0.05218
Br6 -0.13651 0.02944 0.18539
Br7 0.01217 -0.00833 -0.03864
Br8 -0.07066 0.00686 0.00582
Br9 -0.02507 0.00583 -0.05308
Br10 -0.01121 0.04916 0.01138
Br11 0.00873 -0.04883 -0.01375
Br12 0.01525 0.00749 0.03992
Br13 0.07140 -0.01122 -0.00953
Br14 -0.00036 0.00232 0.02164
Br15 0.15858 -0.04108 -0.17175
Br16 0.02096 -0.00496 0.04745
Br17 -0.03149 0.01702 0.01727
Br18 -0.10134 0.03557 -0.14662
Pb1 -0.06729 -0.00335 0.03204
Pb2 0.07432 -0.00276 -0.02951

strain xz -2%
stress 0.0304 0.0573 -0.1172 0.0393 -0.5032 -0.0239
ε∞ 3.675533 3.438640 3.501884 -0.157703 -0.003659 0.011803
Li1 -0.00589 0.01119 -0.01488
Li2 -0.00184 -0.00311 -0.00117
Al1 -0.00733 -0.01500 0.26549
Al2 0.06021 -0.00499 -0.25663
Sc1 0.04481 0.03163 0.01928
Sc2 -0.04758 -0.03704 -0.03700
Br1 -0.13170 0.03552 -0.16869
Br2 -0.08585 0.00577 -0.06274
Br3 0.08543 -0.00295 0.07348
Br4 -0.02536 0.01714 0.01426
Br5 0.02572 0.00019 0.05864
Br6 0.12445 -0.02450 -0.16913
Br7 -0.01049 0.00857 0.03613
Br8 0.07197 -0.00541 -0.00069
Br9 0.02758 -0.00702 0.05464
Br10 0.00827 -0.04646 -0.00857
Br11 -0.00588 0.04509 0.01060
Br12 -0.01691 -0.00797 -0.04110
Br13 -0.07234 0.00860 0.00455
Br14 0.00126 -0.00302 -0.02082
Br15 -0.14773 0.03560 0.15626
Br16 -0.02364 0.00467 -0.05276
Br17 0.03084 -0.01451 -0.01644
Br18 0.10961 -0.03924 0.16072
Pb1 0.06459 0.00595 -0.02388
Pb2 -0.07223 0.00126 0.02044

strain xy +2%
stress -0.0718 0.0493 -0.0555 -0.0649 0.0314 0.5066
ε∞ 3.693096 3.432458 3.489599 -0.156506 0.002232 0.011643
Li1 -0.02290 -0.01627 -0.00663
Li2 -0.00070 -0.00312 0.00172
Al1 0.12461 0.17505 -0.00987
Al2 -0.09084 -0.15929 0.01127
Sc1 0.03255 0.03399 0.00903
Sc2 -0.03328 -0.04525 -0.00558
Br1 0.01848 0.06233 -0.02290
Br2 0.04958 -0.02727 -0.00796
Br3 -0.05076 0.02687 0.00861
Br4 0.09427 -0.02653 -0.02286
Br5 -0.06058 -0.05131 0.00061
Br6 -0.03764 0.04346 0.03532
Br7 0.06673 -0.11561 -0.00621
Br8 -0.07517 0.05263 0.01422
Br9 -0.17244 -0.13882 0.00527
Br10 -0.09950 -0.05294 0.03165
Br11 0.09942 0.05801 -0.03035
Br12 0.14845 0.11339 0.00722
Br13 0.07309 -0.05106 -0.02085
Br14 -0.06418 0.11155 0.00062
Br15 0.04383 -0.01295 -0.04292
Br16 0.06153 0.05705 -0.00346
Br17 -0.09397 0.03450 0.01947
Br18 -0.01177 -0.06168 0.02969
Pb1 0.02338 -0.02444 0.01535
Pb2 -0.02221 0.01770 -0.01045

strain xy -2%
stress 0.0283 -0.0968 0.0429 0.0652 -0.0226 -0.5124
ε∞ 3.668463 3.454146 3.493208 -0.159300 0.003988 0.009573
Li1 0.02500 0.01725 0.00634
Li2 0.00125 0.00356 -0.00156
Al1 -0.14296 -0.18243 0.01144
Al2 0.10732 0.16136 -0.01051
Sc1 -0.03258 -0.03403 -0.00987
Sc2 0.03485 0.04698 0.00534
Br1 -0.02237 -0.06647 0.02348
Br2 -0.04413 0.02553 0.00582
Br3 0.04552 -0.02462 -0.00568
Br4 -0.08851 0.01566 0.02096
Br5 0.06239 0.05724 -0.00138
Br6 0.03587 -0.03930 -0.03480
Br7 -0.06445 0.10702 0.00552
Br8 0.06934 -0.04703 -0.01111
Br9 0.19042 0.15105 -0.00571
Br10 0.09994 0.06313 -0.03101
Br11 -0.10051 -0.06939 0.02983
Br12 -0.16325 -0.12492 -0.00719
Br13 -0.06763 0.04441 0.01794
Br14 0.06253 -0.10090 0.00004
Br15 -0.04610 0.01027 0.04142
Br16 -0.06496 -0.06282 0.00502
Br17 0.08832 -0.02408 -0.01880
Br18 0.01491 0.06466 -0.02969
Pb1 -0.01867 0.02746 -0.01248
Pb2 0.01846 -0.01958 0.00661
```

For the strain xx, ε∞ xx has the slope (3.668212 − 3.693642)/0.02 = -1.2715. The slope of the inverse is −ε∞⁻¹ (slope) ε∞⁻¹. Here and for the indices, ε∞ is the unstrained one of the permittivity's run, from a mesh of 3×3×2, whose xx, yy, zz, yz, xz and xy are 3.6881, 3.4478, 3.4915, -0.1574, 0.0042, 0.0121. With the light's pairs xx, yy, zz, yz, xz and xy as rows and the strains as columns, and averaged over the symmetry, p with the atoms held is:

```
 0.094   0.165   0.130   0.011  -0.020  -0.045
 0.152   0.135   0.155   0.024  -0.020   0.045
 0.122   0.155   0.147   0.017   0.043   0.007
 0.006   0.012   0.023   0.004   0.003  -0.003
-0.017  -0.021   0.050   0.005  -0.026   0.003
-0.042   0.043   0.001  -0.012   0.004  -0.004
```

The strain's forces shift the atoms by the inverse of the force constants times those forces, and the Raman tensors turn the shifts into a further change of ε∞, 4π/V times their product. That adds:

```
 0.088   0.059   0.082  -0.004   0.010   0.032
 0.112   0.174   0.143   0.008   0.025  -0.007
 0.128   0.149   0.150   0.009  -0.037  -0.011
 0.006   0.058   0.030   0.020  -0.001   0.006
 0.009   0.015  -0.029  -0.010   0.021   0.000
-0.008  -0.017  -0.003   0.015  -0.007  -0.002
```

So the whole tensor is:

```
 0.181   0.223   0.212   0.006  -0.010  -0.013
 0.264   0.309   0.297   0.032   0.006   0.038
 0.250   0.304   0.297   0.025   0.006  -0.004
 0.012   0.070   0.053   0.024   0.001   0.002
-0.008  -0.005   0.020  -0.005  -0.005   0.003
-0.050   0.026  -0.002   0.003  -0.003  -0.006
```

The strain yy was repeated from a mesh of 4×4×2, which returned these values of ε∞ for its two senses:

```
3.666432 3.432755 3.473560 -0.157629 0.006408 0.005704
3.711710 3.465659 3.511090 -0.157800 0.000670 0.017413
```

Its largest entry is p₂₂ = 0.309. The tests of the frequencies move the ions' part by up to 0.0001, and the Raman tensors' error by up to 0.0075. That repeat moves its column by up to 0.0039. In quadrature, and rounded up, that is ±0.009. The cutoff and the size of the strains weren't tested.

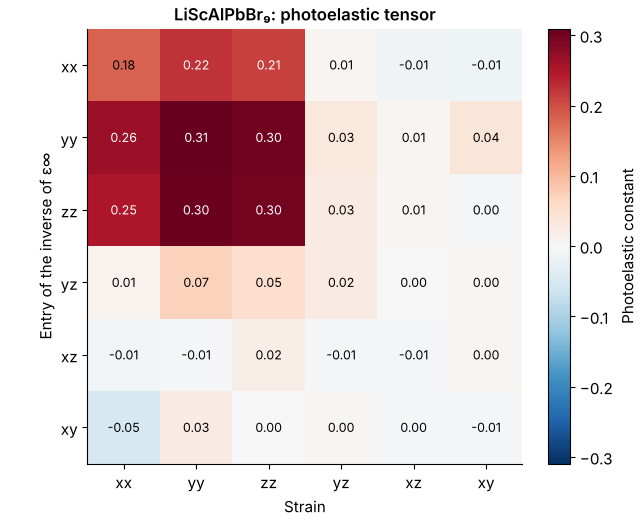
The photoelastic constants of polymorph F1 of LiScAlPbBr9, with the atoms free: the change of each entry of the inverse of ε∞ for each strain.

The same stresses and forces give the elastic constants in GPa, with the atoms free:

```
27.4   6.9   7.4  -1.3   1.1  -2.2
 6.9  21.0   8.7  -1.4   0.8   0.9
 7.4   8.7  24.9  -3.1   0.3  -0.5
-1.3  -1.4  -3.1   7.0   0.3   0.7
 1.1   0.8   0.3   0.3   6.0  -1.7
-2.2   0.9  -0.5   0.7  -1.7   5.4
```

Their inverse gives the strains for a pressure of 1 GPa as -2.3373, -3.1303, -2.5323, -2.2446, 1.0257, -0.1152%. Through p, ε∞ then changes by 0.22903, 0.28223 and 0.28084 along x, y and z, and over 2n that is 0.05963, 0.07600 and 0.07515 in the index for each GPa.

Sound bends light in proportion to n⁶p²/ρv³. The density ρ is 4161 kg/m³, and the speed v of a compression along each axis, taken as √(C/ρ) with that axis's own constant, is 2568, 2249 and 2445 m/s. With the light's polarisation as rows and the sound's direction as columns, the figures in 10⁻¹⁵ s³/kg are:

```
23.41  52.85  37.19
40.54  82.86  59.65
37.87  82.94  61.74
```

That leaves out the coupling to shear waves along an axis of low symmetry.

The error bars are numerical, and rounded up. They leave out the functional's own error, which is usually the larger, and all effects of temperature.

```
Our DFT code, r²SCAN+rVV10, the stress and forces of a strained cell: 26 atoms (P1 at rest), 4×4×2 k-points, 500 eV, 11 s (median of 12 runs) on one NVIDIA H100 GPU
Our DFT code, r²SCAN, ε∞ of a strained cell: 26 atoms (P1 at rest), 3×3×2 k-points, 500 eV, 38 s (median of 12 runs) on one NVIDIA H100 GPU
Our DFT code, r²SCAN, ε∞ of a strained cell, from a finer mesh: 26 atoms (P1 at rest), 4×4×2 k-points, 500 eV, 66 s (median of 2 runs) on one NVIDIA H100 GPU
```
